# Photoelasticity: Mg5Zn8Sn5O4F28, polymorph F1

The nominal charges in Mg5Zn8Sn5O4F28 are Mg +2, Zn +2, Sn +2, O -2 and F -1.

The state of this polymorph that was run is F1-1.

The modes are from r²SCAN+rVV10, and the response to a field from r²SCAN, in our DFT code.

A strain changes the refractive indices. The photoelastic tensor p is the slope of the inverse of ε∞ against the strain.

The relaxed cell was strained in each of the six ways, in both senses, with the atoms held at their fractional places. The stress in GPa, positive in tension, and the forces in eV/Å are from r²SCAN+rVV10 on a mesh of 4×3×3 k-points. ε∞ is from r²SCAN on a mesh of 3×2×2. Shears are engineering strains, and tensors are listed as xx, yy, zz, yz, xz and xy. Our DFT code returned:

```
strain xx +1%
stress 1.9161 0.5942 0.7479 0.0602 -0.0221 0.0487
ε∞ 2.863820 2.855669 2.986430 0.115923 0.016986 0.012791
O1 0.02343 0.03605 0.00006
O2 -0.01710 0.05166 -0.02955
O3 0.08013 0.07129 -0.00670
O4 -0.10760 0.01583 0.00338
F1 -0.02397 0.01316 0.00345
F2 -0.03170 0.00905 -0.03238
F3 0.07996 0.02513 -0.03809
F4 -0.00481 0.01405 -0.00105
F5 0.00158 -0.01947 0.02295
F6 0.00430 -0.00780 -0.00265
F7 -0.02312 -0.00977 0.01339
F8 -0.00774 0.02394 0.00839
F9 -0.04646 -0.04068 0.01059
F10 0.00834 0.03656 -0.02707
F11 0.02923 0.01494 -0.00252
F12 0.09016 0.01356 0.02792
F13 0.03047 -0.01940 0.01349
F14 0.00838 -0.01007 0.01419
F15 -0.00584 0.01069 -0.02275
F16 -0.00664 -0.01841 -0.00776
F17 -0.04512 -0.00829 -0.00768
F18 -0.01810 0.01598 -0.00011
F19 -0.04369 -0.00983 0.01557
F20 -0.06445 -0.02980 -0.00274
F21 0.07484 0.01442 -0.00503
F22 0.08314 0.05177 0.00852
F23 -0.01596 -0.02844 0.02916
F24 0.02649 -0.00717 -0.02447
F25 0.01865 -0.00615 0.00978
F26 0.00447 -0.00346 -0.00226
F27 0.11236 -0.03506 -0.03484
F28 0.01037 -0.00033 -0.00581
Mg1 0.03025 0.04886 0.02144
Mg2 -0.04867 0.00902 0.00580
Mg3 0.03052 0.00342 -0.00411
Mg4 -0.00975 0.00649 -0.03202
Mg5 -0.02148 -0.03820 -0.00838
Zn1 -0.00982 -0.01248 0.03842
Zn2 0.03028 0.01763 -0.03765
Zn3 -0.08079 -0.01672 0.01028
Zn4 0.02735 -0.00981 0.01383
Zn5 -0.02511 0.04720 0.01475
Zn6 0.03026 0.00014 -0.02890
Zn7 -0.04367 -0.00970 0.01475
Zn8 -0.03673 -0.07352 0.02799
Sn1 -0.12029 -0.03174 0.00314
Sn2 0.14018 -0.06435 0.01825
Sn3 -0.03658 0.03933 -0.00258
Sn4 -0.18899 -0.00797 -0.00272
Sn5 0.10900 -0.07148 0.02032

strain xx -1%
stress -2.0745 -0.6203 -0.7903 -0.0658 0.0262 -0.0665
ε∞ 2.866251 2.868826 2.994938 0.113212 0.017148 0.013456
O1 -0.03615 -0.04196 0.00011
O2 0.01044 -0.05633 0.03266
O3 -0.09189 -0.08241 0.01253
O4 0.12534 -0.01471 -0.00771
F1 0.02577 -0.01475 -0.00402
F2 0.03334 -0.01229 0.03294
F3 -0.09370 -0.02939 0.04163
F4 0.01076 -0.01038 -0.00136
F5 -0.00122 0.01977 -0.02275
F6 -0.00456 0.00806 0.00167
F7 0.03292 0.01126 -0.01503
F8 0.00717 -0.02458 -0.00941
F9 0.04937 0.04417 -0.01159
F10 -0.01456 -0.03919 0.02612
F11 -0.03976 -0.01730 0.00195
F12 -0.10553 -0.01508 -0.03040
F13 -0.03218 0.02093 -0.01493
F14 -0.00875 0.01172 -0.01617
F15 0.00478 -0.01202 0.02150
F16 0.01297 0.02110 0.00436
F17 0.05660 0.01081 0.01156
F18 0.01540 -0.01707 0.00102
F19 0.05617 0.01149 -0.02123
F20 0.07853 0.03570 0.00914
F21 -0.08888 -0.01543 0.00645
F22 -0.09348 -0.05972 -0.00897
F23 0.02167 0.03276 -0.03203
F24 -0.02422 0.00830 0.02532
F25 -0.02398 0.00755 -0.00727
F26 -0.00520 0.00342 0.00277
F27 -0.13061 0.03970 0.03855
F28 -0.01831 -0.00203 0.00592
Mg1 -0.02981 -0.05251 -0.02340
Mg2 0.05300 -0.00872 -0.00362
Mg3 -0.03239 -0.00293 0.00558
Mg4 0.01275 -0.00928 0.03640
Mg5 0.02184 0.04107 0.01283
Zn1 0.01109 0.01234 -0.04268
Zn2 -0.03017 -0.01674 0.04378
Zn3 0.08761 0.01858 -0.01117
Zn4 -0.02852 0.00862 -0.01193
Zn5 0.03054 -0.05549 -0.01678
Zn6 -0.03656 0.00447 0.02995
Zn7 0.04540 0.01507 -0.01596
Zn8 0.04479 0.08117 -0.03334
Sn1 0.13158 0.03342 -0.00701
Sn2 -0.14680 0.06011 -0.01482
Sn3 0.04267 -0.03657 -0.00042
Sn4 0.20455 0.01224 0.00047
Sn5 -0.10990 0.07310 -0.02124

strain yy +1%
stress 0.5911 1.7822 0.6875 -0.0601 -0.0218 -0.0141
ε∞ 2.859405 2.859309 2.982685 0.115054 0.017252 0.013076
O1 0.01236 -0.04585 -0.00274
O2 -0.02916 0.00897 0.03480
O3 -0.02855 -0.05532 0.03669
O4 0.02418 0.04175 -0.02162
F1 -0.02834 -0.02585 0.02737
F2 -0.01834 -0.02478 -0.01390
F3 0.02872 0.00361 -0.00844
F4 0.00993 0.01477 -0.00226
F5 0.02455 -0.00637 -0.03139
F6 0.01977 -0.00671 -0.02341
F7 0.02121 -0.00320 0.00792
F8 -0.01827 -0.05544 0.03295
F9 -0.01866 0.09940 -0.03296
F10 0.00394 -0.02369 -0.00507
F11 -0.01838 0.00851 -0.01325
F12 -0.01251 0.02330 0.00999
F13 0.03223 0.02536 -0.00121
F14 -0.00830 0.03807 -0.00668
F15 -0.02538 -0.00579 0.04054
F16 -0.02950 0.00865 0.01155
F17 -0.00453 -0.01293 0.00190
F18 -0.00736 -0.00160 0.02117
F19 0.00384 0.00694 -0.00935
F20 -0.00320 -0.00964 -0.00430
F21 0.00465 0.00121 -0.01456
F22 0.01769 0.02768 0.00721
F23 -0.00436 0.04461 -0.00277
F24 0.05292 -0.00225 -0.08706
F25 -0.00485 -0.00987 0.00729
F26 0.00186 0.03381 0.02042
F27 -0.00136 -0.01530 -0.00841
F28 -0.01241 0.00802 0.01009
Mg1 -0.02576 -0.05061 -0.00676
Mg2 0.02881 0.02083 -0.01030
Mg3 -0.01410 -0.01961 0.01252
Mg4 -0.00607 -0.02520 0.05717
Mg5 0.00885 0.04563 0.00738
Zn1 0.00841 -0.02905 -0.03317
Zn2 -0.02541 0.03487 0.00035
Zn3 0.04464 0.00050 -0.00910
Zn4 -0.00100 -0.00997 -0.02307
Zn5 0.01919 -0.11328 -0.01153
Zn6 -0.00157 0.05664 0.02249
Zn7 -0.00496 0.07500 -0.05800
Zn8 -0.02043 0.02028 -0.01833
Sn1 -0.02907 -0.18543 0.04308
Sn2 0.07719 -0.08260 -0.01819
Sn3 -0.00734 0.25242 0.02542
Sn4 -0.08777 0.07657 0.05617
Sn5 0.05189 -0.15704 -0.01670

strain yy -1%
stress -0.6236 -1.9191 -0.7298 0.0700 0.0273 0.0148
ε∞ 2.870610 2.865134 2.998748 0.114191 0.016889 0.013206
O1 -0.01563 0.05739 0.00008
O2 0.03119 -0.00001 -0.04193
O3 0.03127 0.06509 -0.03983
O4 -0.02601 -0.05176 0.02442
F1 0.03238 0.03001 -0.02621
F2 0.01972 0.02673 0.01563
F3 -0.03061 -0.00352 0.00910
F4 -0.01099 -0.01706 0.00339
F5 -0.02715 0.00305 0.03889
F6 -0.02214 0.00572 0.02785
F7 -0.02191 0.00308 -0.00834
F8 0.01956 0.06216 -0.03979
F9 0.02091 -0.11365 0.03842
F10 -0.00653 0.02977 0.00072
F11 0.01842 -0.00875 0.01188
F12 0.01195 -0.02290 -0.01234
F13 -0.03595 -0.02939 -0.00371
F14 0.00658 -0.04209 0.01028
F15 0.02699 0.00792 -0.04940
F16 0.03299 -0.01474 -0.01195
F17 0.00589 0.01207 0.00231
F18 0.00635 0.00277 -0.02415
F19 -0.00160 -0.00721 0.00771
F20 0.00487 0.01102 0.01003
F21 -0.00393 -0.00068 0.01662
F22 -0.01715 -0.02916 -0.00878
F23 0.00438 -0.05073 0.00348
F24 -0.05596 -0.00190 0.09653
F25 0.00729 0.01070 -0.00576
F26 -0.00344 -0.03380 -0.02500
F27 -0.00001 0.01651 0.01066
F28 0.01307 -0.00733 -0.01247
Mg1 0.02627 0.05389 0.00529
Mg2 -0.02900 -0.02445 0.01351
Mg3 0.01456 0.02329 -0.01174
Mg4 0.00500 0.02884 -0.05672
Mg5 -0.00894 -0.04850 -0.00304
Zn1 -0.00789 0.03076 0.03308
Zn2 0.02550 -0.03992 0.00235
Zn3 -0.05059 -0.00347 0.01019
Zn4 0.00140 0.01043 0.02631
Zn5 -0.01950 0.12111 0.00733
Zn6 0.00280 -0.06037 -0.02255
Zn7 0.00655 -0.08431 0.06029
Zn8 0.02412 -0.02487 0.01930
Sn1 0.02940 0.20198 -0.05202
Sn2 -0.07997 0.08431 0.02267
Sn3 0.00360 -0.26893 -0.02718
Sn4 0.09326 -0.08178 -0.06147
Sn5 -0.05140 0.17275 0.01602

strain zz +1%
stress 0.7472 0.6914 1.5894 0.0078 0.0209 -0.0428
ε∞ 2.859024 2.854185 2.976469 0.108455 0.015626 0.013343
O1 -0.03675 0.01604 -0.05019
O2 -0.05442 0.02562 -0.00403
O3 -0.04853 0.01877 0.06067
O4 0.03005 -0.03728 -0.06152
F1 -0.00585 0.01841 0.01849
F2 -0.01577 -0.00620 0.01129
F3 -0.01936 -0.00245 -0.05127
F4 0.01047 0.00980 0.00597
F5 0.00893 -0.01616 -0.01547
F6 0.00844 0.01949 0.02648
F7 0.02729 -0.00250 0.01585
F8 -0.01441 -0.01618 -0.04547
F9 -0.00594 -0.00159 -0.00390
F10 -0.03556 0.02009 -0.04630
F11 -0.02421 0.01071 0.00760
F12 -0.00703 0.00329 0.03170
F13 0.00787 -0.01038 -0.03862
F14 0.01516 0.00690 -0.01927
F15 -0.00728 0.01209 0.01981
F16 -0.02177 0.00915 0.00556
F17 -0.01735 -0.00280 -0.00196
F18 -0.02573 0.00858 -0.00047
F19 0.03461 -0.01031 -0.03626
F20 0.00411 0.01380 0.03294
F21 0.03999 0.02187 0.06382
F22 0.01440 0.00947 0.02150
F23 0.01727 -0.02426 0.05041
F24 0.03118 0.01390 -0.03934
F25 0.02595 -0.00541 -0.05376
F26 -0.00286 0.01886 0.00756
F27 0.00055 -0.00256 -0.05007
F28 -0.02444 0.00162 -0.01574
Mg1 0.01617 0.01034 -0.00432
Mg2 -0.00034 -0.00335 -0.00723
Mg3 -0.00193 0.00312 0.01330
Mg4 0.04228 0.00166 0.01932
Mg5 -0.01576 -0.00574 -0.00170
Zn1 -0.00647 0.01289 -0.01011
Zn2 -0.00667 -0.00552 -0.01966
Zn3 -0.03275 -0.02534 -0.03112
Zn4 0.03993 -0.00579 0.07564
Zn5 0.01973 -0.06031 -0.04297
Zn6 0.00052 0.03376 0.02131
Zn7 0.02133 0.00161 0.02420
Zn8 0.05594 -0.02464 0.02256
Sn1 -0.09475 -0.04133 0.04808
Sn2 0.08928 -0.07779 0.00150
Sn3 -0.04989 0.08555 0.02678
Sn4 -0.05209 0.02346 0.00209
Sn5 0.06644 -0.04295 0.01628

strain zz -1%
stress -0.7913 -0.7257 -1.7063 -0.0153 -0.0359 0.0490
ε∞ 2.870862 2.870326 3.005759 0.121142 0.018448 0.013018
O1 0.04282 -0.01770 0.05872
O2 0.05892 -0.02659 0.00596
O3 0.05263 -0.02599 -0.06143
O4 -0.03624 0.04096 0.06321
F1 0.00641 -0.01858 -0.02302
F2 0.01709 0.00871 -0.01746
F3 0.02187 0.00300 0.05456
F4 -0.01371 -0.00826 -0.00875
F5 -0.00925 0.01898 0.01207
F6 -0.00978 -0.01822 -0.03677
F7 -0.03160 0.00199 -0.01812
F8 0.01498 0.01415 0.05571
F9 0.00703 0.00158 0.00430
F10 0.03810 -0.02079 0.04997
F11 0.02800 -0.01120 -0.00786
F12 0.00763 -0.00485 -0.03412
F13 -0.00788 0.00914 0.04590
F14 -0.02020 -0.00643 0.02070
F15 0.00706 -0.01551 -0.01731
F16 0.02282 -0.00826 -0.01038
F17 0.01842 0.00457 0.00385
F18 0.02934 -0.01031 0.00452
F19 -0.03749 0.01149 0.04034
F20 -0.00669 -0.01465 -0.03209
F21 -0.03875 -0.02289 -0.07260
F22 -0.01107 -0.01185 -0.02341
F23 -0.01981 0.02767 -0.05807
F24 -0.03151 -0.01218 0.03970
F25 -0.02188 0.00547 0.06403
F26 0.00311 -0.02346 -0.00379
F27 0.00139 0.00349 0.05563
F28 0.02858 -0.00229 0.01650
Mg1 -0.01780 -0.01253 0.00624
Mg2 -0.00035 0.00352 0.00750
Mg3 0.00254 -0.00215 -0.01029
Mg4 -0.04605 0.00212 -0.01561
Mg5 0.01528 0.00763 0.00295
Zn1 0.00800 -0.01249 0.00818
Zn2 0.00730 0.00529 0.02323
Zn3 0.03493 0.02307 0.03700
Zn4 -0.04444 0.00511 -0.08411
Zn5 -0.01948 0.06150 0.04380
Zn6 -0.00142 -0.03069 -0.02338
Zn7 -0.02482 -0.00335 -0.02987
Zn8 -0.06258 0.02767 -0.03020
Sn1 0.09783 0.04297 -0.05533
Sn2 -0.09474 0.07861 0.00061
Sn3 0.05129 -0.08647 -0.03232
Sn4 0.05402 -0.02654 -0.00002
Sn5 -0.06990 0.04560 -0.01889

strain yz +2%
stress 0.1117 -0.1657 -0.0119 0.9916 -0.0825 -0.0820
ε∞ 2.867055 2.864031 2.982423 0.118645 0.018255 0.013566
O1 -0.06002 0.01877 0.03242
O2 -0.07210 0.06659 0.05192
O3 -0.04037 0.10091 0.01596
O4 -0.00858 -0.05024 -0.02049
F1 -0.01362 0.01185 -0.01692
F2 0.03672 0.02524 -0.03440
F3 -0.01606 -0.04015 -0.00966
F4 -0.00948 0.02325 0.03465
F5 -0.00808 -0.10752 -0.03542
F6 -0.00637 -0.02226 -0.02112
F7 0.00781 -0.01843 -0.02433
F8 0.00520 0.03093 0.01145
F9 0.00807 -0.09668 0.04725
F10 -0.02214 -0.00875 -0.00487
F11 -0.00969 0.01737 0.03652
F12 -0.00805 0.04900 0.02294
F13 -0.00955 0.00410 0.02606
F14 0.02271 -0.01172 0.02067
F15 -0.00287 0.11504 0.02585
F16 -0.00235 0.00838 0.02744
F17 0.00270 -0.03876 -0.01857
F18 -0.00513 0.03784 -0.00015
F19 0.00968 0.01048 -0.03400
F20 0.01313 0.00145 0.02771
F21 0.02349 0.00150 0.02672
F22 -0.01644 0.01112 0.01362
F23 0.02584 -0.00758 -0.02766
F24 0.02071 -0.12965 -0.01872
F25 0.02599 0.01417 0.01584
F26 -0.00291 -0.00867 0.05129
F27 -0.00962 -0.00765 0.00168
F28 0.00559 -0.00636 -0.01901
Mg1 0.03516 0.01657 0.03362
Mg2 -0.02537 -0.02932 0.00632
Mg3 0.00922 0.01729 -0.00770
Mg4 0.00720 0.04354 -0.01283
Mg5 -0.00906 -0.00275 -0.01606
Zn1 -0.01967 -0.05040 0.05028
Zn2 0.04014 -0.00598 -0.02900
Zn3 -0.02333 -0.00774 0.00007
Zn4 0.00464 -0.03879 0.00954
Zn5 0.01462 0.06028 -0.09050
Zn6 0.00242 -0.02011 0.00884
Zn7 0.00909 -0.03682 0.01810
Zn8 0.10248 -0.06252 -0.07685
Sn1 -0.03281 0.08797 -0.08338
Sn2 0.03336 -0.04917 -0.12446
Sn3 -0.04278 0.04658 0.10892
Sn4 0.00037 0.06450 0.08517
Sn5 0.01008 -0.02668 -0.08474

strain yz -2%
stress -0.1404 0.0935 -0.0579 -0.9885 0.0870 0.0926
ε∞ 2.863163 2.860558 2.999705 0.110350 0.015924 0.012792
O1 0.06057 -0.01875 -0.03209
O2 0.07612 -0.07215 -0.05840
O3 0.04555 -0.10866 -0.02272
O4 0.00516 0.04828 0.03071
F1 0.01428 -0.00701 0.01376
F2 -0.03357 -0.02265 0.03064
F3 0.01727 0.04092 0.01248
F4 0.00906 -0.02295 -0.03457
F5 0.00566 0.11308 0.04224
F6 0.00460 0.02093 0.02349
F7 -0.01026 0.01786 0.02316
F8 -0.00409 -0.02756 -0.01445
F9 -0.00692 0.09037 -0.04714
F10 0.02165 0.01446 0.00159
F11 0.01224 -0.01680 -0.03744
F12 0.01005 -0.05083 -0.02651
F13 0.00848 -0.00909 -0.02371
F14 -0.02351 0.00036 -0.01734
F15 0.00382 -0.12084 -0.03434
F16 0.00491 -0.00723 -0.03274
F17 -0.00505 0.04052 0.02383
F18 0.00455 -0.03761 -0.00571
F19 -0.00979 -0.01079 0.03126
F20 -0.01147 0.00047 -0.02598
F21 -0.02353 0.00016 -0.02941
F22 0.01769 -0.01510 -0.01547
F23 -0.02671 0.00261 0.02708
F24 -0.02468 0.13612 0.02592
F25 -0.02406 -0.01524 -0.01382
F26 0.00194 0.00502 -0.05062
F27 0.00757 0.00995 0.00175
F28 -0.00419 0.00492 0.01729
Mg1 -0.03513 -0.01914 -0.03203
Mg2 0.02397 0.03089 0.00434
Mg3 -0.00785 -0.01555 0.00203
Mg4 -0.00775 -0.04638 0.01082
Mg5 0.00846 0.00529 0.01837
Zn1 0.02018 0.04712 -0.04793
Zn2 -0.04053 0.00954 0.03125
Zn3 0.02143 0.00962 0.00279
Zn4 -0.00406 0.03633 -0.00815
Zn5 -0.01604 -0.04532 0.08529
Zn6 -0.00167 0.01651 -0.00988
Zn7 -0.00834 0.03943 -0.01605
Zn8 -0.10329 0.06108 0.08221
Sn1 0.03332 -0.08051 0.08310
Sn2 -0.03975 0.05491 0.13059
Sn3 0.04508 -0.05362 -0.11928
Sn4 0.00426 -0.07454 -0.08684
Sn5 -0.01570 0.04161 0.08664

strain xz +2%
stress -0.0812 -0.0609 0.0159 -0.0874 0.9948 0.1084
ε∞ 2.864599 2.861549 2.988477 0.116243 0.023447 0.015334
O1 0.03986 -0.06391 -0.09482
O2 -0.04003 -0.08409 -0.07656
O3 0.02601 -0.04143 -0.08197
O4 0.01185 0.01999 0.06435
F1 0.00380 -0.00481 0.00987
F2 -0.01890 0.01863 -0.02384
F3 -0.08705 -0.00784 -0.06483
F4 0.01628 -0.01413 -0.00004
F5 -0.00015 0.00078 0.01794
F6 -0.00262 0.00979 0.01225
F7 0.00455 0.00996 0.02678
F8 -0.00179 -0.00746 -0.02135
F9 0.00874 0.00196 -0.01929
F10 -0.01836 0.02714 -0.05820
F11 0.01656 -0.01352 -0.02641
F12 0.07383 -0.00344 -0.02190
F13 0.00777 -0.01664 0.01210
F14 0.02862 -0.00133 0.01383
F15 0.00418 -0.01565 -0.01901
F16 -0.01721 0.00793 -0.02453
F17 -0.03231 0.00622 0.01019
F18 -0.01188 0.00131 -0.04374
F19 0.04380 -0.00332 0.03006
F20 -0.00669 0.01482 -0.00636
F21 0.02475 0.02340 0.06932
F22 0.01403 -0.03169 -0.00167
F23 0.03611 -0.00256 0.04883
F24 -0.05050 0.01980 0.05588
F25 0.00632 0.02530 0.02795
F26 -0.02113 -0.00004 -0.01735
F27 -0.04665 -0.02697 -0.01558
F28 -0.03240 -0.00506 -0.02021
Mg1 0.05044 0.02774 0.01576
Mg2 -0.00729 -0.00790 -0.00115
Mg3 0.01195 0.00261 -0.00469
Mg4 -0.03627 -0.00559 0.04874
Mg5 -0.03999 0.00342 0.00317
Zn1 0.04103 0.01719 -0.00276
Zn2 -0.05911 0.03514 -0.01279
Zn3 0.04473 -0.02703 -0.05778
Zn4 0.00228 -0.00548 0.05130
Zn5 -0.01754 -0.00611 0.00324
Zn6 -0.02669 0.02183 0.00678
Zn7 0.00500 0.00497 0.03430
Zn8 0.01944 0.09436 0.11801
Sn1 0.04554 -0.00057 -0.08429
Sn2 0.01251 0.01868 0.13586
Sn3 -0.01103 -0.06040 -0.04108
Sn4 -0.01296 -0.01443 -0.11667
Sn5 -0.00156 0.05851 0.14236

strain xz -2%
stress 0.0150 0.0372 -0.0976 0.0819 -1.0064 -0.1072
ε∞ 2.865937 2.863358 2.992881 0.112858 0.010472 0.010906
O1 -0.02867 0.05418 0.09332
O2 0.05024 0.08144 0.08142
O3 -0.02852 0.02956 0.07814
O4 -0.02183 -0.01790 -0.06504
F1 -0.00554 0.00477 -0.01255
F2 0.01868 -0.02086 0.02411
F3 0.09564 0.01181 0.07372
F4 -0.02154 0.01481 -0.00496
F5 -0.00039 -0.00016 -0.01901
F6 0.00117 -0.01180 -0.01373
F7 -0.01198 -0.00980 -0.02736
F8 0.00226 0.01012 0.02108
F9 -0.00523 -0.00061 0.01738
F10 0.02766 -0.02759 0.06652
F11 -0.01161 0.01202 0.02240
F12 -0.06919 -0.00009 0.01484
F13 -0.00766 0.01625 -0.01054
F14 -0.03429 0.00355 -0.02058
F15 -0.00341 0.01447 0.01869
F16 0.01572 -0.00401 0.02251
F17 0.02803 -0.00381 -0.00498
F18 0.01792 -0.00320 0.05086
F19 -0.04894 0.00199 -0.03505
F20 0.00274 -0.01416 0.01365
F21 -0.02693 -0.02482 -0.07171
F22 -0.00810 0.02844 -0.00407
F23 -0.04302 0.00581 -0.05852
F24 0.04921 -0.01895 -0.05356
F25 -0.00761 -0.02522 -0.02252
F26 0.02045 -0.00103 0.01991
F27 0.05216 0.02870 0.02728
F28 0.03937 0.00500 0.02358
Mg1 -0.05579 -0.03430 -0.01522
Mg2 0.00761 0.00764 0.00455
Mg3 -0.01175 -0.00158 0.00581
Mg4 0.03362 0.00741 -0.04233
Mg5 0.04080 0.00222 -0.00045
Zn1 -0.04002 -0.01738 -0.00473
Zn2 0.05922 -0.03415 0.02492
Zn3 -0.03850 0.02634 0.06130
Zn4 -0.00404 0.00419 -0.05758
Zn5 0.01777 0.00513 -0.00804
Zn6 0.02687 -0.02023 -0.00538
Zn7 -0.00460 -0.00567 -0.03843
Zn8 -0.02415 -0.08268 -0.12266
Sn1 -0.04136 0.00381 0.07867
Sn2 -0.02639 -0.01534 -0.14097
Sn3 0.01388 0.05821 0.03491
Sn4 0.02187 0.00817 0.12564
Sn5 -0.01184 -0.05064 -0.14525

strain xy +2%
stress 0.0942 -0.0504 -0.1047 -0.0920 0.1111 0.8225
ε∞ 2.864130 2.863156 2.987099 0.112376 0.018352 0.017572
O1 0.10507 0.02461 -0.06090
O2 0.07541 -0.07282 -0.05490
O3 0.10078 -0.04552 -0.04089
O4 -0.00082 0.04888 0.01242
F1 -0.00264 -0.04188 -0.02320
F2 0.00347 -0.01927 0.03016
F3 0.06504 0.02772 -0.01866
F4 0.00223 -0.01630 -0.01037
F5 -0.01161 0.03830 -0.00239
F6 -0.03069 0.01914 0.00700
F7 -0.03550 0.00631 0.01743
F8 0.02480 -0.01359 -0.00527
F9 -0.03401 -0.00914 0.00161
F10 -0.00005 -0.00274 -0.00750
F11 0.05660 -0.00826 -0.01813
F12 0.03763 0.00610 -0.00786
F13 -0.00777 0.05154 -0.00292
F14 -0.02126 0.00889 0.00731
F15 0.00397 -0.03094 -0.02186
F16 -0.00540 -0.06541 -0.01309
F17 -0.03938 0.01129 0.00519
F18 0.02162 -0.03617 -0.00423
F19 -0.01765 -0.00644 -0.00540
F20 -0.06217 -0.01238 0.00535
F21 -0.00805 0.02934 0.02500
F22 0.11586 0.01588 -0.02116
F23 -0.00542 0.00895 0.02167
F24 -0.03095 0.06311 0.03433
F25 0.00514 -0.00454 0.04086
F26 0.00518 0.00974 -0.01450
F27 -0.08908 0.00132 -0.02567
F28 0.01033 0.01108 0.00120
Mg1 0.07164 -0.01280 0.02046
Mg2 0.00840 0.01670 0.00233
Mg3 0.00224 0.00556 -0.00256
Mg4 0.04370 -0.01097 -0.02357
Mg5 -0.06678 -0.01443 0.00396
Zn1 -0.01667 0.02932 0.00027
Zn2 0.01149 -0.01221 0.03118
Zn3 -0.03235 0.11791 -0.01705
Zn4 0.00033 -0.00873 0.00459
Zn5 0.14785 0.02163 0.01801
Zn6 -0.04611 -0.01784 0.00355
Zn7 -0.08176 -0.03237 0.01590
Zn8 -0.14764 -0.02781 0.09591
Sn1 -0.06088 -0.06858 0.00057
Sn2 -0.05967 0.10422 0.04873
Sn3 0.09265 -0.02310 -0.04911
Sn4 -0.00860 -0.14305 -0.03993
Sn5 -0.08855 0.07979 0.03613

strain xy -2%
stress -0.1353 0.0074 0.0788 0.0824 -0.1041 -0.8303
ε∞ 2.866612 2.862055 2.994704 0.116580 0.015770 0.008699
O1 -0.10912 -0.02927 0.05805
O2 -0.07336 0.06615 0.05085
O3 -0.10510 0.03834 0.04027
O4 -0.00224 -0.05423 -0.01198
F1 0.00822 0.03474 0.02305
F2 0.00103 0.01338 -0.02520
F3 -0.07068 -0.02748 0.02220
F4 -0.00181 0.01608 0.00839
F5 0.01206 -0.03924 0.00528
F6 0.02981 -0.01828 -0.00624
F7 0.03592 -0.00681 -0.01812
F8 -0.02535 0.01347 0.00334
F9 0.04467 0.01686 -0.00249
F10 -0.00591 0.00038 0.00520
F11 -0.05721 0.00844 0.01693
F12 -0.03723 -0.00857 0.00282
F13 0.00137 -0.04458 -0.00150
F14 0.01878 -0.00333 -0.00901
F15 -0.00477 0.03018 0.01869
F16 0.00951 0.06912 0.00930
F17 0.03756 -0.00783 0.00232
F18 -0.02196 0.03400 0.00300
F19 0.02205 0.00479 0.00031
F20 0.06698 0.01526 -0.00105
F21 0.00426 -0.02746 -0.02575
F22 -0.11787 -0.02017 0.02002
F23 0.00901 -0.00589 -0.02498
F24 0.02725 -0.05517 -0.02855
F25 -0.00538 0.00309 -0.03860
F26 -0.00741 -0.00563 0.01288
F27 0.08661 0.00050 0.02832
F28 -0.01062 -0.01127 -0.00244
Mg1 -0.07047 0.00757 -0.02293
Mg2 -0.00975 -0.01816 0.00185
Mg3 -0.00148 -0.00310 0.00258
Mg4 -0.04601 0.01484 0.02584
Mg5 0.06611 0.01962 0.00028
Zn1 0.01774 -0.02824 -0.00119
Zn2 -0.01446 0.01162 -0.02649
Zn3 0.02692 -0.12072 0.01686
Zn4 0.00175 0.00866 0.00111
Zn5 -0.14850 -0.01914 -0.02268
Zn6 0.05148 0.01746 -0.00135
Zn7 0.08758 0.02874 -0.01684
Zn8 0.15524 0.03070 -0.09512
Sn1 0.05985 0.06932 -0.00187
Sn2 0.05195 -0.10342 -0.04049
Sn3 -0.09320 0.02438 0.04360
Sn4 0.01834 0.13695 0.03487
Sn5 0.08780 -0.07656 -0.03338
```

For the strain xx, ε∞ xx has the slope (2.863820 − 2.866251)/0.02 = -0.1216. The slope of the inverse is −ε∞⁻¹ (slope) ε∞⁻¹. Here and for the indices, ε∞ is the unstrained one of the permittivity's run, from a mesh of 3×2×2, whose xx, yy, zz, yz, xz and xy are 2.8699, 2.8685, 2.9968, 0.1165, 0.0167, 0.0139. With the light's pairs xx, yy, zz, yz, xz and xy as rows and the strains as columns, and averaged over the symmetry, p with the atoms held is:

```
 0.015   0.068   0.072  -0.012   0.005   0.008
 0.082   0.036   0.093  -0.009   0.006  -0.004
 0.049   0.090   0.158   0.050   0.013   0.020
-0.021  -0.010   0.064  -0.026  -0.010   0.012
 0.001  -0.003   0.015  -0.007  -0.037  -0.007
 0.004   0.000  -0.004  -0.002  -0.012  -0.027
```

The strain's forces shift the atoms by the inverse of the force constants times those forces, and the Raman tensors turn the shifts into a further change of ε∞, 4π/V times their product. That adds:

```
 0.200   0.136   0.140   0.003   0.029  -0.013
 0.113   0.209   0.097   0.035  -0.028  -0.012
 0.144   0.092   0.160   0.013   0.018  -0.024
 0.003  -0.002   0.014   0.021  -0.008  -0.015
 0.006   0.013  -0.019  -0.001   0.016  -0.003
-0.013  -0.021  -0.021  -0.001  -0.002   0.039
```

So the whole tensor is:

```
 0.215   0.204   0.212  -0.009   0.034  -0.005
 0.194   0.245   0.190   0.027  -0.021  -0.016
 0.192   0.182   0.317   0.063   0.032  -0.004
-0.018  -0.012   0.078  -0.005  -0.019  -0.004
 0.007   0.010  -0.004  -0.008  -0.021  -0.010
-0.010  -0.020  -0.024  -0.003  -0.014   0.012
```

The strain zz was repeated from a mesh of 4×3×3, which returned these values of ε∞ for its two senses:

```
2.861496 2.857963 2.979521 0.109761 0.015298 0.013993
2.873325 2.874373 3.009886 0.122923 0.018109 0.013650
```

Its largest entry is p₃₃ = 0.317. The tests of the frequencies move the ions' part by up to 0.0014, and the Raman tensors' error by up to 0.0130. That repeat moves its column by up to 0.0058. In quadrature, and rounded up, that is ±0.015. The cutoff and the size of the strains weren't tested.

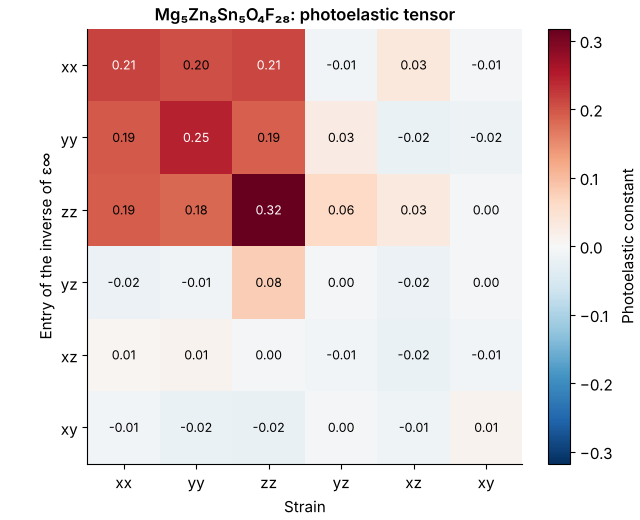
The photoelastic constants of polymorph F1 of Mg5Zn8Sn5O4F28, with the atoms free: the change of each entry of the inverse of ε∞ for each strain.

The same stresses and forces give the elastic constants in GPa, with the atoms free:

```
118.8   33.2   38.9    1.2   -3.3   -0.7
 33.2  103.8   50.2  -12.4    2.4    2.9
 38.9   50.2   81.0   -4.5   -4.7   -4.0
  1.2  -12.4   -4.5   20.9    1.7    0.8
 -3.3    2.4   -4.7    1.7   27.8    3.7
 -0.7    2.9   -4.0    0.8    3.7   23.0
```

Their inverse gives the strains for a pressure of 1 GPa as -0.4586, -0.5112, -0.7291, -0.4263, -0.1003, -0.0460%. Through p, ε∞ then changes by 0.02938, 0.03003 and 0.04009 along x, y and z, and over 2n that is 0.00867, 0.00887 and 0.01158 in the index for each GPa.

Sound bends light in proportion to n⁶p²/ρv³. The density ρ is 4781 kg/m³, and the speed v of a compression along each axis, taken as √(C/ρ) with that axis's own constant, is 4984, 4660 and 4116 m/s. With the light's polarisation as rows and the sound's direction as columns, the figures in 10⁻¹⁵ s³/kg are:

```
1.84  2.04  3.19
1.51  2.94  2.55
1.68  1.85  8.14
```

That leaves out the coupling to shear waves along an axis of low symmetry.

The error bars are numerical, and rounded up. They leave out the functional's own error, which is usually the larger, and all effects of temperature.

```
Our DFT code, r²SCAN+rVV10, the stress and forces of a strained cell: 50 atoms (P1 at rest), 4×3×3 k-points, 500 eV, 17 s (median of 12 runs) on one NVIDIA GB200 GPU
Our DFT code, r²SCAN, ε∞ of a strained cell: 50 atoms (P1 at rest), 3×2×2 k-points, 500 eV, 43 s (median of 12 runs) on one NVIDIA GB200 GPU
Our DFT code, r²SCAN, ε∞ of a strained cell, from a finer mesh: 50 atoms (P1 at rest), 4×3×3 k-points, 500 eV, 100 s (median of 2 runs) on one NVIDIA GB200 GPU
```
